# Thermoelectric transport: Ca5Mg4H14S2, polymorph S152

The bands are VASP's, in r²SCAN, with a Hubbard U where the polymorph has one.

The nominal charges in Ca5Mg4H14S2 are Ca +2, Mg +2, H -1 and S -2.

## Thermoelectric transport in Ca5Mg4H14S2 (S152)

The values are those of state S152, which stands for the polymorph. The bands, and any rates of scattering, are those of the calculation of the carriers.

### From the bands alone

The Seebeck coefficient S is the mean entropy that a carrier takes with it, over its charge. It depends on how the time between collisions changes with energy, and not on its size, so with few carriers, all of one kind, the bands nearly settle it. Rigid bands are filled to each doping. Two simple models show how much it hangs on the scattering: one time for all carriers, and a rate in proportion to the density of states, as sound waves give. σ/τ is the conductivity for each second of that one time. A mean S is tr(σS)/tr σ, in which each direction counts by its conductivity, so off-diagonal terms can put it outside the three entries shown. The second model's rate can turn the sign of S, which is that model's doing and no prediction. Where heat excites about as many carriers as the doping gives, electrons and holes cancel in S, which then hangs on the gap and on the ratio of their times.

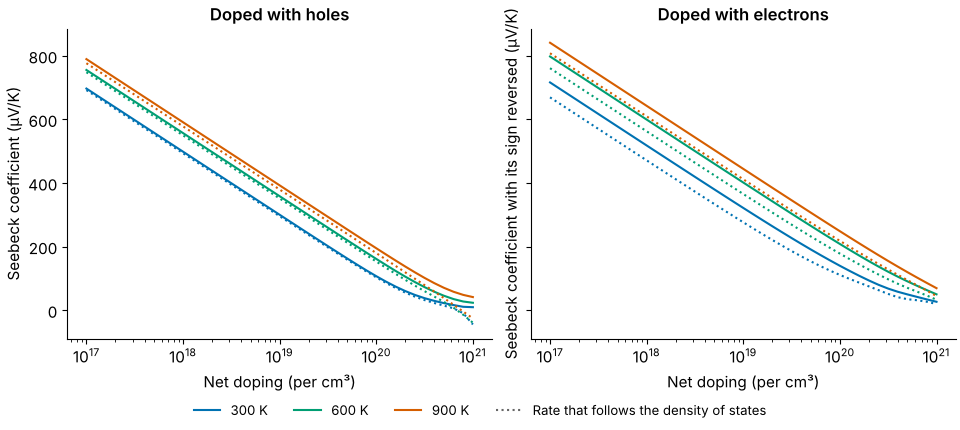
The Seebeck coefficient of Ca5Mg4H14S2 (S152) from its bands alone, for grains side by side. Solid lines give every carrier the same time between collisions, and dotted ones a rate of scattering in proportion to the density of states.

With holes, BoltzTraP2's sums give the following, with S in μV/K:

| T (K) | Net doping per cm³ | Fermi level into the band (eV) | S xx | S yy | S zz | Mean S | Mean S in the second model | σ/τ (S/(m s)) |
| --- | --- | --- | --- | --- | --- | --- | --- | --- |
| 300 | 10¹⁷ | −0.158 | +697 | +697 | +614 | +697 | +692 | 1.84×10¹⁵ |
| 300 | 3×10¹⁷ | −0.129 | +602 | +603 | +519 | +602 | +598 | 5.52×10¹⁵ |
| 300 | 10¹⁸ | −0.098 | +499 | +499 | +416 | +499 | +494 | 1.84×10¹⁶ |
| 300 | 3×10¹⁸ | −0.069 | +404 | +404 | +322 | +404 | +399 | 5.52×10¹⁶ |
| 300 | 10¹⁹ | −0.036 | +300 | +300 | +221 | +300 | +296 | 1.84×10¹⁷ |
| 300 | 3×10¹⁹ | −0.001 | +206 | +206 | +135 | +206 | +202 | 5.50×10¹⁷ |
| 300 | 10²⁰ | +0.054 | +107 | +107 | +89 | +107 | +104 | 1.81×10¹⁸ |
| 300 | 3×10²⁰ | +0.167 | +42 | +40 | +69 | +40 | +34 | 5.06×10¹⁸ |
| 300 | 10²¹ | +0.459 | +26 | −4 | +158 | +10 | −44 | 1.11×10¹⁹ |
| 600 | 10¹⁷ | −0.352 | +757 | +755 | +801 | +756 | +748 | 1.78×10¹⁵ |
| 600 | 3×10¹⁷ | −0.295 | +662 | +660 | +707 | +661 | +654 | 5.34×10¹⁵ |
| 600 | 10¹⁸ | −0.233 | +558 | +557 | +604 | +557 | +550 | 1.78×10¹⁶ |
| 600 | 3×10¹⁸ | −0.176 | +463 | +462 | +511 | +462 | +455 | 5.33×10¹⁶ |
| 600 | 10¹⁹ | −0.111 | +360 | +358 | +413 | +359 | +352 | 1.78×10¹⁷ |
| 600 | 3×10¹⁹ | −0.049 | +265 | +263 | +337 | +264 | +257 | 5.30×10¹⁷ |
| 600 | 10²⁰ | +0.035 | +163 | +161 | +294 | +162 | +153 | 1.74×10¹⁸ |
| 600 | 3×10²⁰ | +0.162 | +80 | +74 | +321 | +76 | +64 | 4.88×10¹⁸ |
| 600 | 10²¹ | +0.433 | +50 | −1 | +177 | +24 | −39 | 1.07×10¹⁹ |
| 900 | 10¹⁷ | −0.562 | +794 | +787 | +1099 | +790 | +777 | 1.69×10¹⁵ |
| 900 | 3×10¹⁷ | −0.477 | +699 | +692 | +1005 | +695 | +682 | 5.07×10¹⁵ |
| 900 | 10¹⁸ | −0.383 | +596 | +588 | +901 | +591 | +578 | 1.69×10¹⁶ |
| 900 | 3×10¹⁸ | −0.297 | +501 | +494 | +807 | +497 | +484 | 5.06×10¹⁶ |
| 900 | 10¹⁹ | −0.202 | +397 | +390 | +706 | +393 | +380 | 1.68×10¹⁷ |
| 900 | 3×10¹⁹ | −0.111 | +303 | +295 | +618 | +298 | +285 | 5.03×10¹⁷ |
| 900 | 10²⁰ | +0.002 | +201 | +191 | +528 | +195 | +180 | 1.64×10¹⁸ |
| 900 | 3×10²⁰ | +0.146 | +116 | +99 | +433 | +106 | +84 | 4.56×10¹⁸ |
| 900 | 10²¹ | +0.403 | +73 | +11 | +233 | +42 | −26 | 1.01×10¹⁹ |

With four different tenths of the k-points left out of the fit, the mean S at 300 K and 10¹⁹ holes per cm³ is +300.4, +300.4, +300.4 and +300.3.

With electrons, BoltzTraP2's sums give the following, with S in μV/K:

| T (K) | Net doping per cm³ | Fermi level into the band (eV) | S xx | S yy | S zz | Mean S | Mean S in the second model | σ/τ (S/(m s)) |
| --- | --- | --- | --- | --- | --- | --- | --- | --- |
| 300 | 10¹⁷ | −0.154 | −703 | −736 | −671 | −716 | −669 | 3.36×10¹⁵ |
| 300 | 3×10¹⁷ | −0.125 | −609 | −641 | −577 | −622 | −575 | 1.01×10¹⁶ |
| 300 | 10¹⁸ | −0.094 | −505 | −537 | −474 | −518 | −471 | 3.36×10¹⁶ |
| 300 | 3×10¹⁸ | −0.065 | −411 | −443 | −382 | −424 | −378 | 1.01×10¹⁷ |
| 300 | 10¹⁹ | −0.032 | −309 | −340 | −286 | −322 | −277 | 3.36×10¹⁷ |
| 300 | 3×10¹⁹ | +0.002 | −220 | −248 | −214 | −231 | −190 | 1.00×10¹⁸ |
| 300 | 10²⁰ | +0.050 | −132 | −150 | −164 | −140 | −111 | 3.32×10¹⁸ |
| 300 | 3×10²⁰ | +0.126 | −68 | −74 | −113 | −71 | −54 | 9.57×10¹⁸ |
| 300 | 10²¹ | +0.308 | −26 | −27 | −64 | −27 | −20 | 2.90×10¹⁹ |
| 600 | 10¹⁷ | −0.358 | −789 | −808 | −840 | −798 | −761 | 3.24×10¹⁵ |
| 600 | 3×10¹⁷ | −0.301 | −695 | −714 | −745 | −703 | −666 | 9.73×10¹⁵ |
| 600 | 10¹⁸ | −0.239 | −591 | −610 | −642 | −600 | −563 | 3.24×10¹⁶ |
| 600 | 3×10¹⁸ | −0.182 | −496 | −515 | −548 | −505 | −468 | 9.73×10¹⁶ |
| 600 | 10¹⁹ | −0.118 | −393 | −412 | −446 | −402 | −366 | 3.24×10¹⁷ |
| 600 | 3×10¹⁹ | −0.057 | −300 | −318 | −356 | −308 | −274 | 9.70×10¹⁷ |
| 600 | 10²⁰ | +0.018 | −202 | −216 | −265 | −209 | −178 | 3.20×10¹⁸ |
| 600 | 3×10²⁰ | +0.113 | −122 | −128 | −184 | −125 | −101 | 9.33×10¹⁸ |
| 600 | 10²¹ | +0.303 | −50 | −51 | −116 | −50 | −33 | 2.80×10¹⁹ |
| 900 | 10¹⁷ | −0.581 | −836 | −848 | −981 | −841 | −808 | 3.11×10¹⁵ |
| 900 | 3×10¹⁷ | −0.496 | −741 | −753 | −886 | −747 | −713 | 9.33×10¹⁵ |
| 900 | 10¹⁸ | −0.403 | −637 | −649 | −783 | −643 | −610 | 3.11×10¹⁶ |
| 900 | 3×10¹⁸ | −0.317 | −543 | −554 | −688 | −548 | −515 | 9.33×10¹⁶ |
| 900 | 10¹⁹ | −0.223 | −439 | −451 | −586 | −445 | −412 | 3.11×10¹⁷ |
| 900 | 3×10¹⁹ | −0.134 | −345 | −356 | −494 | −351 | −318 | 9.30×10¹⁷ |
| 900 | 10²⁰ | −0.029 | −244 | −253 | −399 | −249 | −218 | 3.07×10¹⁸ |
| 900 | 3×10²⁰ | +0.088 | −156 | −162 | −326 | −159 | −132 | 8.96×10¹⁸ |
| 900 | 10²¹ | +0.293 | −69 | −70 | −314 | −70 | −45 | 2.65×10¹⁹ |

With four different tenths of the k-points left out of the fit, the mean S at 300 K and 10¹⁹ electrons per cm³ is −321.3, −321.7, −321.7 and −321.8.

### Limits

The error bar on a Seebeck coefficient from the bands alone is its largest change when a tenth of the k-points is left out of the fit. That covers the sampling alone, and not the functional or the model. Along [0 0 1] the holes' mass is over 3, so their motion that way would be by hopping, and band transport's values along it aren't to be believed. Along [0 0 1] the electrons' mass is over 3, so their motion that way would be by hopping, and band transport's values along it aren't to be believed. No power factor is given. It would need the static permittivity and the elastic constants of this cell from DFT. The bands are taken as rigid, and as they are at 0 K. Whether the crystal can be doped so far, or survives these temperatures, isn't decided here.
